# The orderings of La4Pr3Mo4O24 on framework F3

The nominal charges in La4Pr3Mo4O24 are La +3, Pr +4, Mo +6 and O -2. This lists ways in which its elements can be arranged on one framework, each relaxed, atoms and cell together. These energies come from a learned interatomic potential, not from DFT, and are for static structures at zero pressure.

Framework F3 was taken from state S21. In its cell of 35 atoms, La and Pr share sites, which gives 35 arrangements. With the shared sites taken as alike it has space group P1, and 1 symmetry operations map the cell on itself. Symmetry leaves 35 distinct ones, and all were relaxed.

The mean cell, in Å and degrees: a 5.667, b 9.113, c 10.412, α 111.1, β 104.2, γ 90.6
Its other atoms, in fractional coordinates:
Mo 0.169 0.466 0.107
Mo 0.840 0.678 0.468
Mo 0.376 0.329 0.573
Mo 0.197 0.994 0.340
O 0.924 0.890 0.335
O 0.646 0.824 0.524
O 0.250 0.582 0.282
O 0.039 0.228 0.460
O 0.354 0.541 0.007
O 0.892 0.536 0.001
O 0.826 0.548 0.556
O 0.459 0.250 0.406
O 0.365 0.065 0.528
O 0.356 0.530 0.613
O 0.376 0.305 0.089
O 0.682 0.327 0.693
O 0.935 0.305 0.086
O 0.776 0.069 0.801
O 0.816 0.783 0.885
O 0.302 0.782 0.883
O 0.228 0.326 0.725
O 0.619 0.054 0.022
O 0.130 0.786 0.542
O 0.369 0.858 0.250
O 0.052 0.064 0.199
O 0.512 0.031 0.129
O 0.762 0.555 0.287
O 0.251 0.059 0.794
The shared sites:
1 0.563 0.286 0.900
2 0.642 0.773 0.073
3 0.932 0.086 0.614
4 0.026 0.564 0.805
5 0.103 0.030 0.974
6 0.491 0.851 0.738
7 0.758 0.270 0.267

Each line gives the elements on the shared sites in that order, the space group before relaxing if it isn't P1, the number of arrangements that symmetry makes the same as this one, the relaxed volume in Å³/atom, and the energy in meV per atom above the lowest state of La4Pr3Mo4O24 that the search found. 

La Pr La La Pr La Pr, ×1, 13.73, +26.1
Pr La La La Pr Pr La, ×1, 13.75, +5.2
La Pr La La La Pr Pr, ×1, 13.78, +16.2
La La La Pr Pr Pr La, ×1, 13.75, +5.8
La La Pr Pr La Pr La, ×1, 13.76, +11.8
Pr La Pr La Pr La La, ×1, 13.71, +21.3
La La Pr Pr Pr La La, ×1, 13.72, +21.6
La Pr Pr La La La Pr, ×1, 14.29, +28.6
Pr La Pr La La Pr La, ×1, 13.75, +10.2
La Pr Pr La Pr La La, ×1, 13.91, +27.9
La La Pr Pr La La Pr, ×1, 13.99, +19.4
Pr La Pr La La La Pr, ×1, 14.02, +23.2
La Pr Pr La La Pr La, ×1, 13.77, +16.9
Pr Pr La Pr La La La, ×1, 14.03, +16.4
La La La Pr La Pr Pr, ×1, 13.78, +10.6
Pr La La La Pr La Pr, ×1, 13.69, +21.6
La Pr La La Pr Pr La, ×1, 13.76, +11.3
La La La Pr Pr La Pr, ×1, 13.74, +20.3
Pr La La La La Pr Pr, ×1, 13.75, +10.5
La La Pr La Pr Pr La, ×1, 13.73, +10.0
Pr La Pr Pr La La La, ×1, 13.93, +17.7
Pr La La Pr Pr La La, ×1, 13.72, +17.5
Pr Pr La La La La Pr, ×1, 14.02, +20.4
La Pr La Pr La La Pr, ×1, 14.16, +24.0
Pr La La Pr La Pr La, ×1, 13.77, +6.4
Pr Pr La La La Pr La, ×1, 13.80, +11.8
La Pr La Pr Pr La La, ×1, 13.73, +22.0
Pr Pr La La Pr La La, ×1, 13.73, +22.4
La La La La Pr Pr Pr, ×1, 13.73, +9.7
Pr La La Pr La La Pr, ×1, 14.00, +16.2
La Pr La Pr La Pr La, ×1, 13.79, +11.9
Pr Pr Pr La La La La, ×1, 14.10, +22.0
La La Pr La La Pr Pr, ×1, 13.73, +15.4
La Pr Pr Pr La La La, ×1, 14.28, +25.1
La La Pr La Pr La Pr, ×1, 13.70, +25.3

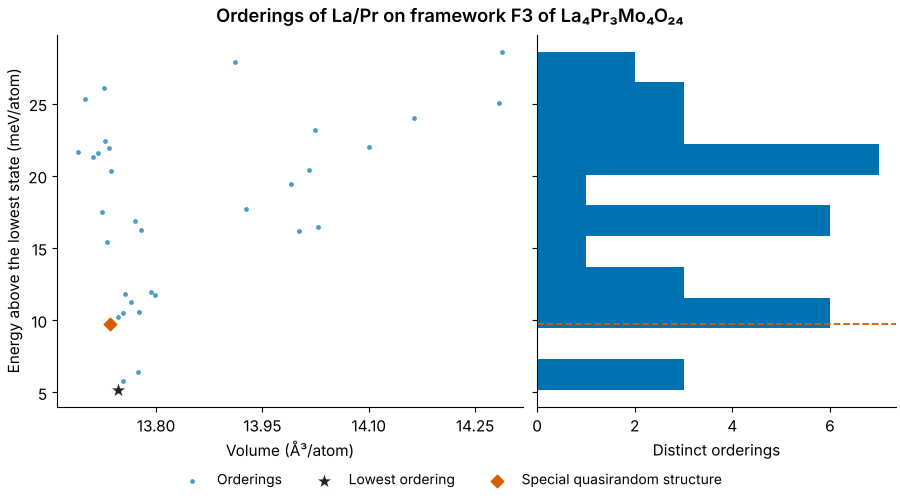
The 35 distinct orderings of La/Pr in the 35-atom cell of framework F3 lie from +5.2 to +28.6 meV/atom once relaxed. The special quasirandom structure lies at +9.7. The mean over all arrangements is +17.2.
